# The orderings of Sr2CdSi6Pb3O18 on framework F2

The nominal charges in Sr2CdSi6Pb3O18 are Sr +2, Cd +2, Si +4, Pb +2 and O -2. This lists ways in which its elements can be arranged on one framework, each relaxed, atoms and cell together. These energies come from a learned interatomic potential, not from DFT, and are for static structures at zero pressure.

Framework F2 was taken from state S42. In its cell of 60 atoms, Sr, Cd and Pb share sites, which gives 13860 arrangements. With the shared sites taken as alike it has space group Cc, and 2 symmetry operations map the cell on itself. 803 distinct ones were relaxed. A lattice cluster expansion proposed most of them, by importance sampling, but every energy is the potential's own.

The mean cell, in Å and degrees: a 8.382, b 9.683, c 11.072, α 73.4, β 90.1, γ 77.4
Its other atoms, in fractional coordinates:
Si 0.153 0.791 0.279
Si 0.906 0.060 0.146
Si 0.656 0.376 0.628
Si 0.806 0.784 0.275
Si 0.897 0.101 0.636
Si 0.006 0.369 0.638
Si 0.651 0.793 0.776
Si 0.406 0.064 0.644
Si 0.158 0.376 0.125
Si 0.306 0.788 0.772
Si 0.399 0.099 0.135
Si 0.506 0.369 0.136
O 0.823 0.699 0.752
O 0.178 0.820 0.413
O 0.757 0.818 0.406
O 0.285 0.946 0.659
O 0.383 0.160 0.499
O 0.091 0.948 0.167
O 0.123 0.343 0.271
O 0.996 0.476 0.042
O 0.125 0.469 0.567
O 0.190 0.688 0.744
O 0.002 0.705 0.284
O 0.812 0.456 0.601
O 0.916 0.014 0.784
O 0.716 0.219 0.594
O 0.882 0.146 0.251
O 0.046 0.334 0.788
O 0.024 0.215 0.601
O 0.921 0.005 0.538
O 0.323 0.696 0.253
O 0.673 0.824 0.910
O 0.261 0.824 0.903
O 0.785 0.942 0.163
O 0.882 0.156 0.001
O 0.591 0.951 0.665
O 0.622 0.339 0.775
O 0.495 0.479 0.546
O 0.629 0.467 0.065
O 0.694 0.683 0.244
O 0.501 0.706 0.779
O 0.313 0.456 0.095
O 0.418 0.012 0.283
O 0.218 0.217 0.093
O 0.381 0.149 0.750
O 0.545 0.337 0.285
O 0.526 0.213 0.101
O 0.424 0.005 0.037
The shared sites:
1 0.981 0.742 0.567
2 0.651 0.080 0.401
3 0.818 0.423 0.244
4 0.989 0.741 0.911
5 0.149 0.078 0.400
6 0.310 0.419 0.399
7 0.481 0.742 0.066
8 0.152 0.080 0.903
9 0.318 0.424 0.746
10 0.491 0.736 0.411
11 0.651 0.078 0.900
12 0.812 0.416 0.899

Each line gives the elements on the shared sites in that order, the space group before relaxing if it isn't P1, the number of arrangements that symmetry makes the same as this one, the relaxed volume in Å³/atom, and the energy in meV per atom above the lowest state of Sr2CdSi6Pb3O18 that the search found. These are the 100 lowest of the 803, in no order.

Cd Sr Pb Pb Sr Sr Pb Sr Pb Pb Cd Pb, ×2, 13.91, +13.3
Cd Sr Pb Pb Pb Sr Cd Sr Pb Pb Pb Sr, ×1, 13.71, +12.1
Pb Pb Pb Pb Sr Cd Pb Sr Pb Sr Sr Cd, ×2, 13.80, +11.4
Pb Sr Pb Pb Sr Sr Cd Pb Pb Pb Sr Cd, ×2, 13.88, +9.9
Cd Sr Pb Sr Sr Pb Pb Sr Pb Pb Pb Cd, ×2, 13.86, +13.1
Cd Sr Pb Pb Sr Pb Cd Sr Pb Pb Sr Pb, ×1, 13.80, +3.1
Cd Sr Pb Pb Sr Pb Pb Sr Pb Pb Sr Cd, ×2, 13.91, +5.3
Sr Sr Pb Pb Sr Sr Pb Cd Pb Pb Pb Cd, ×2, 13.92, +14.2
Pb Pb Pb Pb Sr Cd Cd Sr Pb Sr Sr Pb, ×2, 13.86, +12.8
Pb Sr Pb Pb Pb Cd Pb Sr Pb Sr Sr Cd, ×2, 13.79, +11.6
Pb Sr Pb Pb Sr Cd Pb Cd Pb Pb Sr Sr, ×2, 13.98, +9.1
Cd Pb Pb Pb Sr Sr Cd Sr Pb Pb Pb Sr, ×2, 13.73, +11.7
Sr Sr Pb Pb Sr Cd Pb Cd Pb Pb Sr Pb, ×2, 13.90, +13.1
Cd Sr Pb Pb Sr Pb Pb Sr Pb Sr Pb Cd, ×2, 13.89, +12.8
Cd Sr Pb Pb Sr Pb Sr Pb Pb Pb Sr Cd, ×2, 13.94, +9.0
Cd Sr Sr Pb Sr Pb Pb Sr Pb Pb Pb Cd, ×2, 13.89, +12.0
Pb Sr Pb Pb Sr Cd Sr Sr Pb Pb Pb Cd, ×2, 13.76, +8.0
Pb Sr Pb Pb Sr Cd Pb Pb Pb Sr Sr Cd, ×2, 13.79, +11.2
Pb Pb Pb Pb Sr Sr Cd Sr Pb Pb Sr Cd, ×2, 13.87, +9.6
Cd Sr Pb Pb Sr Sr Sr Pb Pb Pb Cd Pb, ×2, 13.92, +14.0
Pb Sr Pb Pb Pb Sr Cd Sr Pb Pb Sr Cd, ×2, 13.87, +9.4
Cd Sr Sr Pb Sr Pb Cd Sr Pb Pb Pb Pb, ×2, 13.78, +11.3
Pb Sr Pb Sr Pb Cd Pb Sr Pb Pb Sr Cd, ×2, 13.78, +11.4
Pb Sr Pb Pb Cd Sr Pb Sr Pb Pb Sr Cd, ×2, 13.96, +11.6
Cd Sr Pb Pb Sr Pb Cd Sr Pb Sr Pb Pb, ×2, 13.76, +11.3
Pb Cd Pb Pb Sr Cd Sr Sr Pb Pb Sr Pb, ×2, 13.94, +12.7
Pb Pb Cd Pb Sr Sr Pb Sr Pb Pb Sr Cd, ×2, 13.86, +12.8
Pb Sr Pb Pb Sr Sr Cd Sr Pb Pb Pb Cd, ×2, 13.86, +10.3
Sr Sr Pb Pb Pb Pb Cd Sr Pb Pb Sr Cd, ×2, 13.84, +8.6
Cd Sr Pb Pb Pb Pb Cd Sr Pb Sr Sr Pb, ×2, 13.76, +11.7
Cd Sr Pb Pb Pb Pb Pb Sr Pb Sr Sr Cd, ×2, 13.92, +12.8
Cd Pb Sr Pb Sr Pb Cd Sr Pb Pb Sr Pb, ×2, 13.79, +11.6
Cd Sr Pb Pb Sr Cd Sr Pb Pb Pb Pb Sr, ×2, 13.85, +11.5
Sr Cd Pb Pb Sr Pb Cd Sr Pb Pb Sr Pb, ×2, 13.98, +12.4
Cd Pb Pb Pb Sr Sr Cd Pb Pb Pb Sr Sr, ×1, 13.74, +11.8
Pb Sr Pb Pb Sr Cd Pb Sr Pb Pb Sr Cd, ×1, 13.80, +3.1
Pb Sr Pb Pb Pb Cd Sr Sr Pb Pb Sr Cd, ×2, 13.75, +8.1
Pb Sr Pb Pb Sr Cd Pb Pb Pb Cd Sr Sr, ×2, 13.90, +14.1
Cd Sr Pb Sr Sr Pb Cd Pb Pb Pb Sr Pb, ×2, 13.76, +11.6
Sr Sr Pb Pb Pb Sr Pb Cd Pb Pb Sr Cd, ×2, 13.93, +14.3
Cd Pb Pb Sr Sr Pb Pb Sr Pb Pb Sr Cd, ×2, 13.86, +12.9
Cd Sr Pb Pb Sr Pb Pb Pb Pb Sr Sr Cd, ×2, 13.90, +12.7
Sr Pb Pb Pb Sr Cd Cd Pb Pb Pb Sr Sr, ×2, 13.86, +12.0
Pb Sr Pb Pb Sr Pb Cd Sr Cd Pb Sr Pb, ×2, 13.87, +14.1
Cd Pb Pb Pb Pb Sr Cd Sr Pb Pb Sr Sr, ×2, 13.75, +11.6
Cd Sr Sr Pb Sr Pb Pb Pb Pb Pb Sr Cd, ×2, 13.89, +11.8
Cd Pb Pb Pb Sr Cd Sr Sr Pb Pb Pb Sr, ×2, 13.81, +12.4
Sr Sr Pb Pb Sr Pb Cd Pb Pb Pb Sr Cd, ×2, 13.82, +9.6
Cd Pb Pb Sr Sr Pb Cd Sr Pb Pb Sr Pb, ×2, 13.76, +11.6
Sr Pb Pb Pb Sr Sr Pb Cd Pb Pb Sr Cd, ×2, 13.91, +14.1
Pb Sr Sr Pb Sr Cd Cd Sr Pb Pb Pb Pb, ×2, 13.87, +13.2
Cd Sr Pb Pb Sr Sr Sr Pb Pb Pb Pb Cd, ×2, 13.88, +11.7
Sr Sr Pb Pb Pb Cd Sr Sr Pb Pb Pb Cd, ×1, 13.74, +11.8
Pb Sr Pb Pb Sr Cd Pb Pb Sr Pb Sr Cd, ×2, 13.76, +11.8
Sr Sr Pb Pb Sr Pb Cd Sr Pb Pb Cd Pb, ×2, 14.00, +9.7
Pb Sr Cd Pb Sr Pb Pb Sr Pb Pb Sr Cd, ×2, 13.82, +13.7
Cd Sr Pb Pb Sr Cd Sr Pb Pb Pb Sr Pb, ×2, 13.84, +8.6
Pb Pb Pb Pb Cd Sr Cd Sr Pb Pb Sr Sr, ×2, 13.92, +14.2
Pb Sr Pb Pb Sr Cd Cd Sr Pb Pb Pb Sr, ×2, 13.87, +7.4
Cd Sr Pb Pb Sr Pb Cd Sr Sr Pb Pb Pb, ×2, 13.80, +11.4
Sr Sr Pb Pb Sr Cd Cd Sr Pb Pb Pb Pb, ×2, 13.96, +8.3
Pb Sr Pb Pb Sr Cd Cd Pb Sr Pb Sr Pb, ×2, 13.92, +11.8
Cd Sr Pb Pb Sr Pb Cd Pb Pb Pb Sr Sr, ×2, 13.76, +8.0
Sr Pb Pb Pb Sr Cd Sr Sr Pb Pb Pb Cd, ×2, 13.73, +11.7
Cd Pb Sr Pb Sr Sr Pb Pb Pb Pb Sr Cd, ×2, 13.88, +13.6
Cd Pb Pb Pb Sr Sr Sr Sr Pb Pb Pb Cd, ×2, 13.86, +11.8
Pb Pb Pb Pb Sr Cd Pb Sr Sr Pb Sr Cd, ×2, 13.77, +10.7
Cd Sr Pb Pb Sr Sr Cd Sr Pb Pb Pb Pb, ×2, 13.76, +8.0
Sr Sr Pb Pb Sr Pb Cd Sr Cd Pb Pb Pb, ×2, 13.93, +13.8
Cd Sr Pb Pb Pb Cd Sr Sr Pb Pb Sr Pb, ×2, 13.82, +9.6
Cd Pb Pb Pb Sr Pb Cd Sr Pb Pb Sr Sr, ×2, 13.76, +8.1
Sr Pb Pb Pb Sr Sr Cd Pb Pb Pb Sr Cd, ×2, 13.82, +12.6
Cd Sr Pb Pb Pb Sr Sr Sr Pb Pb Pb Cd, ×2, 13.87, +12.0
Sr Sr Pb Pb Sr Cd Sr Pb Pb Pb Pb Cd, ×2, 13.76, +11.6
Pb Sr Pb Pb Sr Cd Sr Cd Pb Pb Sr Pb, ×2, 13.92, +11.8
Pb Sr Pb Pb Pb Cd Pb Sr Sr Pb Sr Cd, ×2, 13.76, +11.2
Sr Sr Pb Pb Sr Cd Pb Pb Pb Pb Sr Cd, ×2, 13.76, +8.0
Cd Sr Pb Pb Sr Pb Pb Pb Sr Pb Sr Cd, ×2, 13.85, +13.9
Pb Sr Pb Pb Sr Cd Pb Sr Pb Cd Sr Pb, ×2, 13.88, +13.7
Pb Sr Pb Pb Sr Cd Pb Sr Sr Pb Pb Cd, ×2, 13.76, +11.7
Cd Pb Pb Pb Pb Sr Sr Sr Pb Pb Sr Cd, ×2, 13.90, +11.4
Sr Sr Pb Pb Sr Sr Cd Pb Pb Pb Pb Cd, ×2, 13.84, +12.5
Sr Pb Pb Pb Sr Cd Sr Pb Pb Pb Sr Cd, ×1, 13.71, +12.1
Cd Sr Pb Pb Pb Sr Cd Sr Pb Pb Sr Pb, ×2, 13.75, +8.2
Pb Sr Pb Pb Sr Cd Cd Pb Pb Pb Sr Sr, ×2, 13.87, +7.5
Cd Sr Pb Pb Sr Pb Sr Sr Pb Pb Cd Pb, ×2, 14.01, +10.0
Sr Sr Pb Pb Sr Cd Cd Pb Pb Pb Sr Pb, ×2, 13.95, +8.3
Sr Pb Pb Pb Sr Pb Cd Sr Cd Pb Sr Pb, ×2, 13.89, +13.8
Pb Sr Pb Pb Sr Pb Cd Sr Pb Pb Sr Cd, ×2, 13.84, +7.5
Pb Cd Pb Pb Sr Cd Pb Sr Pb Pb Sr Sr, ×2, 14.00, +10.5
Sr Pb Pb Pb Sr Cd Pb Sr Pb Pb Sr Cd, ×2, 13.75, +8.0
Pb Sr Pb Pb Pb Cd Cd Sr Pb Pb Sr Sr, ×2, 13.88, +7.0
Sr Sr Pb Pb Pb Cd Cd Sr Pb Pb Sr Pb, ×2, 13.94, +8.9
Pb Sr Pb Pb Sr Sr Pb Sr Pb Pb Cd Cd, ×2, 13.96, +13.2
Sr Pb Pb Pb Sr Sr Cd Sr Pb Pb Pb Cd, ×2, 13.80, +12.5
Cd Sr Pb Pb Pb Sr Sr Pb Pb Pb Sr Cd, ×2, 13.87, +11.9
Pb Sr Pb Pb Sr Sr Cd Sr Pb Pb Cd Pb, ×2, 13.93, +13.4
Cd Pb Pb Pb Sr Pb Cd Sr Sr Pb Sr Pb, ×2, 13.78, +11.5
Sr Sr Pb Pb Sr Pb Cd Pb Cd Pb Sr Pb, ×2, 13.90, +14.3
Pb Pb Pb Pb Sr Cd Cd Sr Pb Pb Sr Sr, ×2, 13.88, +7.0

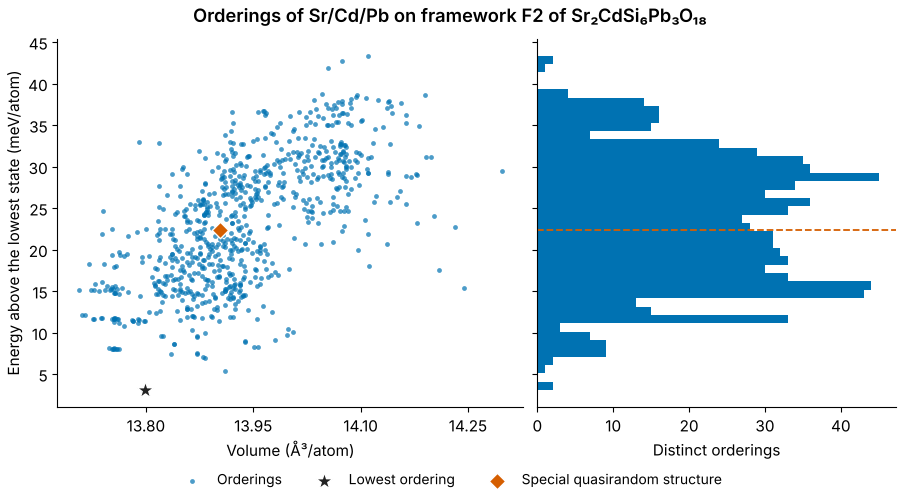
A sample of 803 orderings of Sr/Cd/Pb in the 60-atom cell of framework F2, weighted towards low energies, lies from +3.1 to +43.4 meV/atom once relaxed. The special quasirandom structure lies at +22.3.
